# Isotope shifts of the vibrations: KSe5Br3N4O3, polymorph S44

The nominal charges in KSe5Br3N4O3 are K +1, Se +4, Br -1, N -3 and O -2.

The modes are from r²SCAN+rVV10, in our DFT code. The mode at 14 cm⁻¹ (A) can't be told from zero, as the noise in the force constants is worth up to 20 cm⁻¹ there. Such modes are left out below.

Changing an isotope changes the masses and leaves the force constants alone, so the shifts show which atoms each line belongs to. The dynamical matrix was built again from the force constants that were calculated for the vibrations at Γ, with each of the elements below in turn given another mass, and modes were paired by the overlap of their eigenvectors. A star marks a pair whose squared overlap is under 0.7, where the new mass mixes neighbouring modes and the shift means little. The masses are physical constants.

| Element | Usual mass (amu) | Substituted mass (amu) |
| --- | --- | --- |
| N | 14.007 | 15.000 |
| O | 15.999 | 17.999 |
| K | 39.098 | 40.962 |
| Se | 78.971 | 81.917 |
| Br | 79.904 | 80.916 |

| cm⁻¹ | Symmetry | N's share (%), and shift with ¹⁵N (cm⁻¹) | O's share (%), and shift with ¹⁸O (cm⁻¹) | K's share (%), and shift with ⁴¹K (cm⁻¹) | Se's share (%), and shift with ⁸²Se (cm⁻¹) | Br's share (%), and shift with ⁸¹Br (cm⁻¹) |
| --- | --- | --- | --- | --- | --- | --- |
| 19.8 | A | 12, -0.08 | 4, -0.04 | 3, -0.01 | 36, -0.13 | 46, -0.06 |
| 22.6 | A | 9, -0.07 | 6, -0.08 | 5, -0.03 | 48, -0.20 | 32, -0.05 |
| 25.7 | A | 20, -0.18 | 3, -0.04 | 5, -0.03 | 47, -0.23 | 26, -0.04 |
| 28.6 | A | 23, -0.25 | 4, -0.07 | 5, -0.04 | 23, -0.12 | 46, -0.08 |
| 29.1 | A | 21, -0.24 | 2, -0.03 | 3, -0.02 | 40, -0.21 | 34, -0.06 |
| 31.1 | A | 43, -0.44 | 3, -0.06 | 2, -0.01 | 18, -0.11 | 34, -0.07 |
| 31.6 | A | 38, -0.43 | 3, -0.06 | 4, -0.03 | 28, -0.15 | 27, -0.05 |
| 34.7 | A | 31, -0.37 | 3, -0.08 | 1, -0.01 | 32, -0.21 | 32, -0.07 |
| 36.3 | A | 10, -0.18 | 2, -0.04 | 2, -0.02 | 21, -0.14 | 65, -0.15 |
| 37.3 | A | 38, -0.42 | 2, -0.06 | 2, -0.02 | 8, -0.06 | 49, -0.11 |
| 38.9 | A | 9, -0.18 | 8, -0.19 | 7, -0.07 | 30, -0.22 | 45, -0.11 |
| 39.8 | A | 38, -0.49 | 2, -0.06 | 1, -0.01 | 31, -0.23 | 28, -0.07 |
| 40.2 | A | 41, -0.55 | 2, -0.06 | 1, -0.01 | 19, -0.14 | 36, -0.09 |
| 42.1 | A | 7, -0.09 | 6, -0.15 | 2, -0.02 | 31, -0.24 | 54, -0.14 |
| 44.8 | A | 54, -0.79 | 1, -0.04 | 1, -0.01 | 14, -0.12 | 29, -0.08 |
| 46.2 | A | 16, -0.26 | 3, -0.09 | 1, -0.02 | 29, -0.25 | 51, -0.15 |
| 48.0 | A | 19, -0.31 | 5, -0.15 | 2, -0.03 | 38, -0.32 | 36, -0.11 |
| 51.2 | A | 35, -0.63 | 6, -0.23 | 5, -0.07 | 23, -0.22 | 31, -0.10 |
| 52.0 | A | 14, -0.27 | 9, -0.29 | 5, -0.06 | 42, -0.40 | 30, -0.10 |
| 53.4 | A | 17, -0.31 | 6, -0.19 | 1, -0.02 | 27, -0.27 | 49, -0.16 |
| 56.2 | A | 38, -0.74 | 5, -0.17 | 9, -0.12 | 26, -0.27 | 23, -0.08 |
| 58.7 | A | 52, -1.13 | 5, -0.22 | 2, -0.02 | 18, -0.21 | 23, -0.09 |
| 60.5 | A | 29, -0.59 | 7, -0.35 | 3, -0.05 | 26, -0.29 | 35, -0.13 |
| 60.7 | A | 22, -0.39 | 7, -0.15 | 2, -0.02 | 47, -0.53 | 22, -0.08 |
| 63.0 | A | 51, -1.01 | 2, -0.06 | 2, -0.03 | 20, -0.22 | 26, -0.10 |
| 64.5 | A | 11, -0.25 | 10, -0.40 | 4, -0.07 | 56, -0.66 | 19, -0.08 |
| 67.0 | A | 32, -0.93 | 4, -0.15 | 7, -0.11 | 25, -0.31 | 33, -0.14 |
| 69.7 | A | 38, -0.92 | 8, -0.39 | 4, -0.07 | 25, -0.49* | 26, -0.12 |
| 69.9 | A | 35, -0.79 | 6, -0.25 | 4, -0.07 | 34, -0.27* | 21, -0.09 |
| 71.2 | A | 28, -0.65 | 13, -0.52 | 4, -0.07 | 30, -0.37 | 24, -0.11 |
| 74.9 | A | 30, -0.79 | 7, -0.32 | 6, -0.11 | 23, -0.32 | 34, -0.16 |
| 76.6 | A | 55, -1.40 | 6, -0.24 | 4, -0.07 | 17, -0.23 | 18, -0.09 |
| 77.8 | A | 76, -1.91 | 10, -0.47 | 2, -0.03 | 8, -0.11 | 4, -0.02 |
| 80.0 | A | 74, -2.05 | 4, -0.18 | 7, -0.15 | 12, -0.17 | 4, -0.02 |
| 81.7 | A | 70, -1.89 | 5, -0.21 | 6, -0.11 | 10, -0.14 | 10, -0.05 |
| 84.8 | A | 40, -1.14 | 10, -0.51 | 21, -0.41 | 20, -0.31 | 8, -0.04 |
| 86.6 | A | 87, -2.43 | 2, -0.11 | 2, -0.03 | 6, -0.09 | 3, -0.02 |
| 90.0 | A | 32, -1.06 | 11, -0.65 | 12, -0.25 | 36, -0.61 | 9, -0.05 |
| 97.1 | A | 33, -1.22 | 9, -0.66 | 1, -0.02 | 36, -0.65 | 20, -0.12 |
| 97.6 | A | 15, -0.51 | 14, -0.93 | 8, -0.18 | 40, -0.72 | 24, -0.15 |
| 99.1 | A | 31, -1.25 | 16, -1.01 | 4, -0.10 | 30, -0.57 | 19, -0.12 |
| 100.2 | A | 18, -1.33* | 10, -0.53 | 2, -0.06 | 46, -0.86 | 24, -0.15 |
| 101.7 | A | 38, -0.97 | 9, -0.59 | 9, -0.22 | 27, -0.45 | 17, -0.11 |
| 102.7 | A | 74, -2.32 | 4, -0.18 | 3, -0.07 | 13, -0.23 | 6, -0.04 |
| 104.8 | A | 74, -2.40 | 4, -0.26 | 4, -0.09 | 10, -0.21 | 8, -0.05 |
| 106.2 | A | 52, -1.80 | 5, -0.33 | 8, -0.17 | 23, -0.44 | 12, -0.08 |
| 112.4 | A | 62, -2.34 | 14, -0.95 | 4, -0.10 | 15, -0.32 | 5, -0.03 |
| 113.6 | A | 79, -2.91 | 3, -0.21 | 4, -0.09 | 10, -0.20 | 4, -0.03 |
| 119.1 | A | 14, -0.71 | 15, -1.11 | 26, -0.92 | 35, -1.03 | 11, -0.08 |
| 120.7 | A | 18, -0.63 | 9, -0.66 | 8, -0.19 | 62, -1.10 | 4, -0.03 |
| 123.0 | A | 35, -1.16 | 11, -0.86 | 30, -0.71 | 17, -0.40 | 7, -0.05 |
| 125.6 | A | 7, -0.25 | 15, -1.62 | 5, -0.13 | 62, -1.45 | 11, -0.09 |
| 129.4 | A | 7, -0.23 | 24, -1.71* | 14, -0.52 | 49, -1.22 | 7, -0.06 |
| 130.4 | A | 5, -0.21 | 14, -0.67 | 34, -1.32 | 37, -0.93 | 10, -0.09 |
| 131.8 | A | 6, -0.24 | 14, -0.76 | 26, -0.44 | 46, -0.92 | 8, -0.06 |
| 136.7 | A | 6, -0.19 | 19, -1.28 | 39, -1.17 | 25, -0.60 | 12, -0.10 |
| 140.2 | A | 90, -4.31 | 2, -0.14 | 2, -0.07 | 4, -0.10 | 2, -0.02 |
| 146.3 | A | 3, -0.11 | 21, -1.83 | 8, -0.25 | 63, -1.65 | 5, -0.05 |
| 160.1 | A | 2, -0.10 | 21, -2.12 | 54, -2.08 | 16, -0.48 | 7, -0.07 |
| 164.6 | A | 3, -0.17 | 13, -1.31 | 17, -0.63 | 27, -0.80 | 40, -0.41 |
| 175.8 | A | 1, -0.04 | 10, -1.15 | 39, -1.62 | 28, -0.88 | 22, -0.25 |
| 192.0 | A | 0, -0.01 | 41, -6.74* | 10, -0.58* | 26, -1.20* | 23, -0.29 |
| 192.5 | A | 0, -0.01 | 28, -1.81 | 16, -0.60* | 31, -0.88* | 25, -0.29 |
| 195.5 | A | 0, 0.00 | 40, -4.09 | 7, -0.27 | 28, -0.99 | 25, -0.30 |
| 201.3 | A | 0, -0.01 | 15, -1.69 | 21, -0.88 | 47, -1.73 | 17, -0.21 |
| 214.7 | A | 0, 0.00 | 9, -1.28 | 4, -0.17 | 78, -3.01 | 10, -0.13 |
| 221.9 | A | 0, 0.00 | 15, -2.53 | 3, -0.15 | 66, -2.65 | 15, -0.21 |
| 237.8 | A | 0, -0.01 | 78, -10.18 | 3, -0.18 | 16, -0.66 | 3, -0.04 |
| 246.1 | A | 0, -0.01 | 16, -3.36 | 1, -0.05 | 76, -3.50 | 7, -0.11 |
| 250.3 | A | 0, 0.00 | 5, -1.41* | 0, -0.01 | 68, -3.15 | 27, -0.44 |
| 256.4 | A | 0, 0.00 | 66, -10.03 | 3, -0.17 | 26, -1.24 | 5, -0.08 |
| 259.7 | A | 0, 0.00 | 59, -8.40* | 0, -0.02 | 32, -1.42 | 9, -0.15 |
| 260.3 | A | 0, 0.00 | 28, -4.49 | 0, -0.03 | 54, -2.72 | 17, -0.27 |
| 263.7 | A | 0, 0.00 | 22, -3.77* | 0, -0.02 | 61, -2.88 | 16, -0.28 |
| 266.9 | A | 0, -0.01 | 8, -0.29 | 0, 0.00 | 79, -3.79 | 12, -0.20 |
| 269.0 | A | 0, 0.00 | 43, -5.90* | 1, -0.05 | 43, -2.11 | 12, -0.20 |
| 272.9 | A | 0, 0.00 | 25, -2.11 | 0, -0.01 | 70, -3.16 | 6, -0.09 |
| 283.6 | A | 0, 0.00 | 2, -0.59 | 0, 0.00 | 97, -5.01 | 1, -0.02 |
| 292.1 | A | 0, 0.00 | 74, -12.14 | 3, -0.20 | 21, -1.08 | 2, -0.04 |
| 297.7 | A | 0, 0.00 | 65, -9.90 | 0, -0.03 | 34, -1.75 | 1, -0.02 |
| 381.9 | A | 0, 0.00 | 82, -17.86 | 1, -0.05 | 17, -1.19 | 0, 0.00 |
| 384.0 | A | 0, 0.00 | 84, -18.32 | 0, -0.02 | 16, -1.11 | 0, 0.00 |
| 842.7 | A | 0, 0.00 | 83, -40.00 | 0, 0.00 | 17, -2.51 | 0, 0.00 |
| 865.2 | A | 0, 0.00 | 81, -39.98 | 0, 0.00 | 19, -2.95 | 0, 0.00 |
| 875.6 | A | 0, 0.00 | 82, -41.09 | 0, 0.00 | 18, -2.86 | 0, 0.00 |
| 894.4 | A | 0, 0.00 | 85, -42.91 | 0, 0.00 | 15, -2.41 | 0, 0.00 |
| 900.2 | A | 0, 0.00 | 86, -43.82 | 0, 0.00 | 14, -2.30 | 0, 0.00 |
| 909.6 | A | 0, 0.00 | 84, -43.41 | 0, 0.00 | 16, -2.63 | 0, 0.00 |
| 2395.5 | A | 100, -80.66 | 0, 0.00 | 0, 0.00 | 0, 0.00 | 0, 0.00 |
| 2402.1 | A | 100, -80.88 | 0, 0.00 | 0, 0.00 | 0, 0.00 | 0, 0.00 |
| 2403.7 | A | 100, -80.93 | 0, 0.00 | 0, 0.00 | 0, 0.00 | 0, 0.00 |
| 2408.8 | A | 100, -81.10 | 0, 0.00 | 0, 0.00 | 0, 0.00 | 0, 0.00 |

For a small change of mass, or a mode that the element dominates, and unless the mode mixes with a near one of its own symmetry, a shift is close to ω[√(1 − s(1 − m/m′)) − 1], where m and m′ are the two masses and s is the element's share of the kinetic energy. That is exact for a diatomic molecule, and for any mode to first order in the change of mass. For the mode at 2409 cm⁻¹ (A) with ¹⁵N that is 2408.8 × [√(1 − 1.000 × 0.0662) − 1] = -81.10 cm⁻¹, against -81.10 from the whole matrix. The shifts are harmonic, and leave out the change of volume and the disorder of a mixture of isotopes.

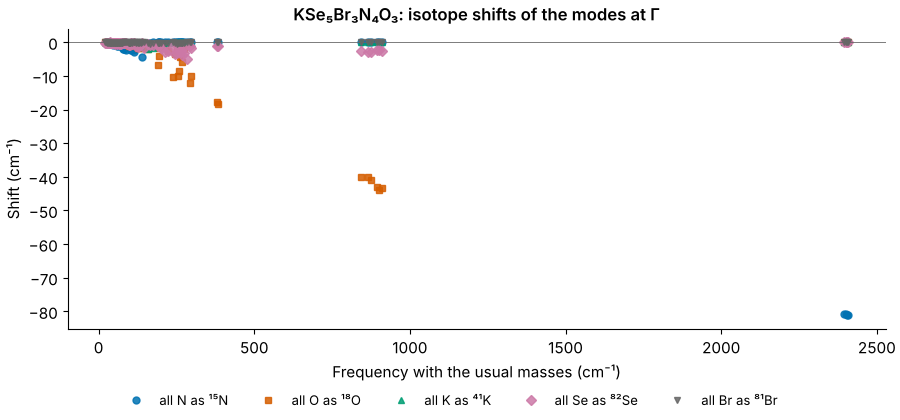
How far each real mode at Γ of polymorph S44 of KSe5Br3N4O3 moves when all atoms of one element are given another isotope's mass.
